# The orderings of Sr5Ti9Hg3PbO27 on framework F2

The nominal charges in Sr5Ti9Hg3PbO27 are Sr +2, Ti +4, Hg +2, Pb +2 and O -2. This lists ways in which its elements can be arranged on one framework, each relaxed, atoms and cell together. These energies come from a learned interatomic potential, not from DFT, and are for static structures at zero pressure.

Framework F2 was taken from state S787. In its cell of 45 atoms, Sr, Hg and Pb share sites, which gives 504 arrangements. With the shared sites taken as alike it has space group Pm-3m, and 18 symmetry operations map the cell on itself. Symmetry leaves 28 distinct ones, and all were relaxed.

The mean cell, in Å and degrees: a 6.715, b 8.717, c 9.512, α 79.4, β 90.0, γ 74.9
Its other atoms, in fractional coordinates:
Ti 0.236 0.100 0.868
Ti 0.677 0.766 0.089
Ti 0.117 0.431 0.312
Ti 0.561 0.096 0.534
Ti 0.004 0.763 0.755
Ti 0.451 0.430 0.979
Ti 0.896 0.099 0.202
Ti 0.337 0.767 0.422
Ti 0.790 0.433 0.646
O 0.452 0.925 0.974
O 0.364 0.258 0.906
O 0.080 0.111 0.038
O 0.894 0.590 0.196
O 0.807 0.927 0.121
O 0.524 0.777 0.260
O 0.348 0.271 0.423
O 0.241 0.597 0.345
O 0.956 0.438 0.476
O 0.779 0.924 0.642
O 0.688 0.253 0.588
O 0.393 0.089 0.696
O 0.235 0.594 0.860
O 0.105 0.929 0.817
O 0.832 0.745 0.915
O 0.680 0.263 0.087
O 0.540 0.595 0.048
O 0.270 0.406 0.134
O 0.115 0.924 0.306
O 0.995 0.254 0.276
O 0.714 0.078 0.357
O 0.557 0.591 0.532
O 0.432 0.932 0.482
O 0.166 0.760 0.582
O 0.013 0.264 0.754
O 0.899 0.594 0.693
O 0.631 0.433 0.814
The shared sites:
1 0.396 0.096 0.200
2 0.838 0.765 0.421
3 0.291 0.430 0.644
4 0.734 0.099 0.865
5 0.177 0.767 0.087
6 0.618 0.434 0.313
7 0.065 0.100 0.535
8 0.505 0.763 0.756
9 0.953 0.429 0.979

Each line gives the elements on the shared sites in that order, the space group before relaxing if it isn't P1, the number of arrangements that symmetry makes the same as this one, the relaxed volume in Å³/atom, and the energy in meV per atom above the lowest state of Sr5Ti9Hg3PbO27 that the search found. 

Sr Sr Sr Pb Hg Sr Hg Hg Sr, ×18, 11.70, +13.5
Hg Sr Sr Pb Hg Sr Hg Sr Sr, ×18, 11.73, +10.6
Sr Sr Pb Hg Hg Sr Hg Sr Sr, ×18, 11.79, +16.9
Sr Sr Hg Hg Hg Sr Sr Pb Sr, ×18, 11.74, +13.6
Sr Sr Hg Sr Pb Hg Sr Hg Sr, ×18, 11.73, +6.8
Sr Sr Sr Hg Hg Hg Sr Pb Sr, ×18, 11.72, +17.3
Hg Sr Sr Sr Pb Sr Hg Hg Sr, ×18, 11.73, +16.7
Hg Sr Sr Hg Hg Pb Sr Sr Sr, ×18, 11.70, +8.1
Sr Sr Sr Hg Hg Pb Sr Hg Sr, ×18, 11.71, +9.5
Hg Sr Sr Pb Sr Sr Hg Hg Sr, ×18, 11.74, +9.4
Sr Sr Hg Hg Pb Sr Sr Hg Sr, ×18, 11.72, +11.4
Sr Sr Sr Hg Pb Hg Hg Sr Sr, ×18, 11.74, +14.6
Hg Sr Sr Hg Pb Hg Sr Sr Sr, ×18, 11.75, +11.9
Sr Sr Sr Pb Hg Sr Sr Hg Hg, ×18, 11.72, +9.6
Sr Sr Sr Hg Pb Hg Sr Hg Sr, ×18, 11.71, +10.8
Hg Sr Sr Pb Sr Hg Hg Sr Sr, ×18, 11.70, +8.8
Hg Sr Sr Pb Sr Hg Sr Hg Sr, ×18, 11.70, +10.2
Hg Sr Sr Sr Pb Hg Sr Hg Sr, ×18, 11.70, +11.3
Sr Sr Sr Pb Hg Hg Hg Sr Sr, ×18, 11.76, +15.6
Hg Sr Hg Sr Pb Sr Hg Sr Sr, ×18, 11.73, +7.4
Sr Sr Hg Sr Pb Sr Hg Hg Sr, ×18, 11.78, +15.3
Sr Sr Sr Hg Pb Sr Hg Sr Hg, ×18, 11.73, +7.0
Sr Sr Sr Hg Pb Sr Sr Hg Hg, ×18, 11.71, +10.4
Hg Sr Sr Hg Hg Sr Sr Pb Sr, ×18, 11.73, +14.3
Sr Sr Sr Hg Pb Sr Hg Hg Sr, ×18, 11.71, +10.9
Hg Sr Sr Hg Pb Sr Hg Sr Sr, ×18, 11.75, +13.6
Hg Sr Sr Hg Pb Sr Sr Hg Sr, ×18, 11.72, +6.2
Pb Sr Sr Sr Hg Hg Sr Hg Sr, ×18, 11.72, +16.6

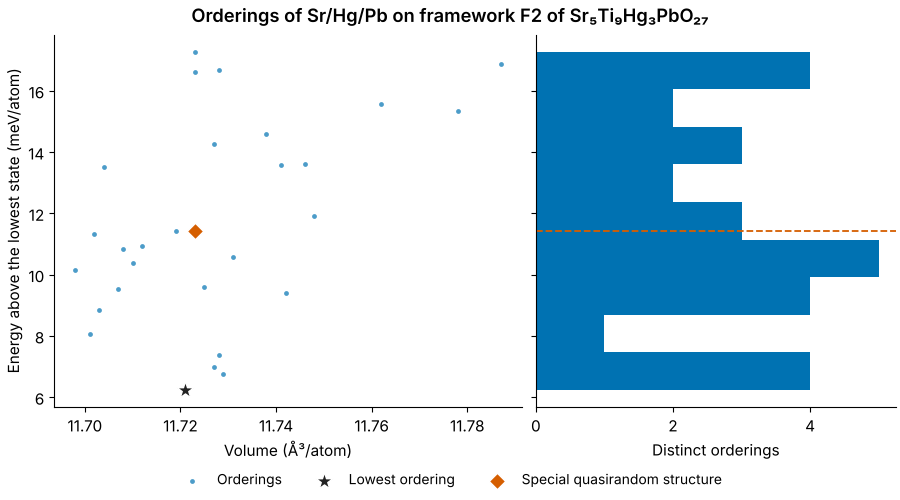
The 28 distinct orderings of Sr/Hg/Pb in the 45-atom cell of framework F2 lie from +6.2 to +17.3 meV/atom once relaxed. The special quasirandom structure lies at +11.4. The mean over all arrangements is +11.7.
